# Polymorphs under pressure: RbMgAuBr4, polymorph S3

DFT here is VASP in r²SCAN+rVV10.

The nominal charges in RbMgAuBr4 are Rb +1, Mg +2, Au +1 and Br -1.

## The polymorphs of RbMgAuBr4 under pressure

Pressure favours the denser polymorph, since its free energy rises at a rate equal to its volume. All are counted from S3, which has the lowest free energy at 300 K among those calculated in DFT, though it need not have the lowest static energy. To first order, one that lies ΔF above it and differs in volume by ΔV overtakes it at P = −ΔF/ΔV, where one GPa times one Å³ is 6.2415 meV. The static energy ΔE gives a second estimate, without vibrations or the orderings' entropy.

No new runs are needed for this. A static energy is that of the polymorph's lowest state, as it was relaxed for the ranking in r²SCAN+rVV10, with no spin–orbit coupling, and a volume is the mean over its states by their shares at 300 K. The free energies are those of the polymorphs' ranking, which adds the learned potential's harmonic vibrations and the orderings' entropy to DFT's energies. A relaxation settles a volume only roughly, so a ΔV within a chosen 0.5%, here 0.149 Å³/atom, is taken to leave the crossing unresolved.

| polymorph | volume (Å³/atom) | ΔV (Å³/atom) | ΔF at 300 K (meV/atom) | static ΔE (meV/atom) | crossing at 300 K (GPa) | static crossing (GPa) |
| --- | --- | --- | --- | --- | --- | --- |
| S3 | 29.870 | 0.000 | 0.00 | 0.00 | — | — |
| S4 | 30.058 | +0.188 | +0.98 | +1.67 | none | none |
| S7 | 29.913 | +0.043 | +1.46 | +1.46 | unresolved | unresolved |
| S1 | 29.930 | +0.060 | +2.06 | +3.21 | unresolved | unresolved |
| S2 | 29.726 | -0.144 | +2.29 | +2.33 | unresolved | unresolved |
| S5 | 29.938 | +0.068 | +3.33 | +2.84 | unresolved | unresolved |
| S6 | 29.966 | +0.096 | +3.34 | +4.78 | unresolved | unresolved |
| S8 | 29.660 | -0.210 | +5.21 | +6.22 | above 3.9 | above 3.9 |
| S10 | 30.748 | +0.878 | +6.23 | +8.11 | none | none |
| S167 | 30.922 | +1.052 | +8.49 | +15.98 | none | none |
| S165 | 30.821 | +0.951 | +9.27 | +15.33 | none | none |
| S244 | 31.266 | +1.396 | +11.16 | +18.84 | none | none |
| S147 | 32.696 | +2.826 | +15.99 | +17.49 | none | none |

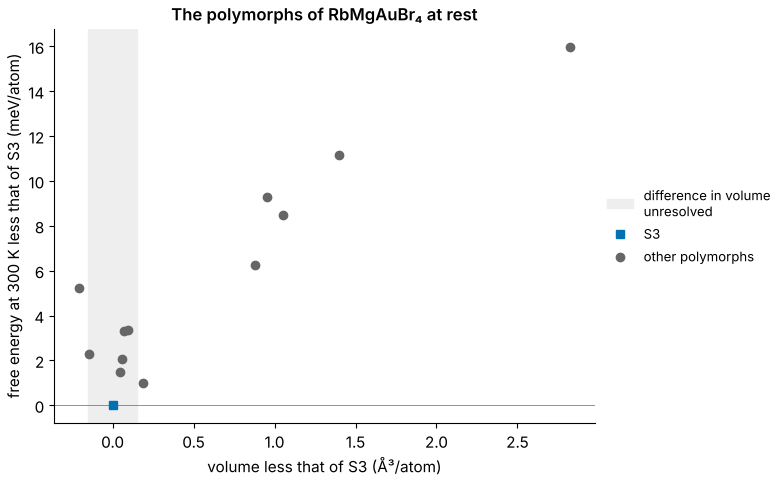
Each polymorph's free energy at 300 K against its static volume, both counted from those of S3. Pressure favours the points to the left.

First order neglects that two polymorphs may compress differently, so it holds only at a pressure that is small beside the bulk modulus. That of S3 is 19.6 GPa, and the order is followed to a fifth of it, 3.9 GPa. No polymorph that is more than 0.5% denser overtakes S3 at 300 K up to 3.9 GPa. Allowing for a volume that is up to 0.149 Å³/atom smaller than calculated, S7, S1, S2 and S8 might overtake S3 below 3.9 GPa.

### How far to trust it

The thermal terms are the learned potential's and harmonic, which is poor for a polymorph with soft modes, and nothing here measures their error. The volumes are static ones at rest, so thermal expansion is left out. Only polymorphs that were calculated in DFT are compared, so a denser one that is high at rest would be missed, and so would decomposition into other compounds.
